# Charges and bonding: GdMnSbO5, polymorph S2

The nominal charges in GdMnSbO5 are Gd +3, Mn +2, Sb +5 and O -2.

Values are for ordering S2 (Pna21) alone. It stands for 100% of this polymorph's weight at 300 K, which includes any orderings that have no DFT of their own.

Bader's analysis divides space at the surfaces across which the electron density has no gradient, so that each nucleus has a basin. The basins were found in the density of all electrons, rebuilt from the projector-augmented waves, with the weights of Yu and Trinkle in critic2. The smooth valence density was then added up in them, since a grid can't resolve the cusps at the nuclei.

The cell has 32 atoms, and these vectors in Å, which fix the axes x, y and z and all fractional coordinates: a₁ = (0.0000, -5.2685, 0.0000); a₂ = (-7.2525, 0.0000, 0.0000); a₃ = (0.0000, 0.0000, -10.1575). The density is that of r²SCAN+rVV10 in VASP at 600 eV, on a 3×3×2 mesh of k-points, and is tabulated on a grid of 90×128×180 points. A Hubbard U − J of 1.8 eV on the d shell of Mn and 4.7 eV on the f shell of Gd is added, as calculated in VASP for this composition (for Mn chosen within the range tried to match HSE06's moment; for Gd from linear response), and the structure is kept as it was relaxed, without a U and with the relaxation's own spins. The spins are in the lowest collinear order that was found for a cell of 32 atoms, with opposed sublattices.

```
       N       E                     dE             d eps       ncg     rms          rms(c)
DAV:   1     0.920908192245E+04    0.92091E+04   -0.98004E+04 14597   0.126E+04
DAV:   2     0.367601862691E+04   -0.55331E+04   -0.46948E+04 11713   0.254E+03
DAV:   3     0.804149785488E+03   -0.28719E+04   -0.27008E+04 12397   0.943E+02
DAV:   4    -0.150311754097E+03   -0.95446E+03   -0.87145E+03 15228   0.633E+02
DAV:   5    -0.450471189541E+03   -0.30016E+03   -0.26598E+03 15644   0.521E+02
DAV:   6    -0.556845131513E+03   -0.10637E+03   -0.10108E+03 15720   0.344E+02    0.878E+02
DAV:   7    -0.496898140473E+03    0.59947E+02   -0.47100E+02 15576   0.242E+02    0.183E+02
DAV:   8    -0.508177221468E+03   -0.11279E+02   -0.14200E+02 15760   0.153E+02    0.161E+02
DAV:   9    -0.510578820246E+03   -0.24016E+01   -0.90458E+01 15728   0.109E+02    0.550E+01
DAV:  10    -0.514373828637E+03   -0.37950E+01   -0.45097E+01 15760   0.681E+01    0.447E+01
DAV:  11    -0.515850617264E+03   -0.14768E+01   -0.14549E+01 15760   0.449E+01    0.412E+01
DAV:  12    -0.516496318816E+03   -0.64570E+00   -0.61843E+00 15760   0.247E+01    0.476E+01
DAV:  13    -0.516906947724E+03   -0.41063E+00   -0.28116E+00 15712   0.179E+01    0.797E+01
DAV:  14    -0.517848900469E+03   -0.94195E+00   -0.10321E+01 14768   0.462E+01    0.159E+02
DAV:  15    -0.517687338236E+03    0.16156E+00   -0.36495E+00 15712   0.245E+01    0.877E+01
DAV:  16    -0.516890299002E+03    0.79704E+00   -0.20387E+00 15496   0.195E+01    0.170E+01
DAV:  17    -0.517036508592E+03   -0.14621E+00   -0.16565E+00 15576   0.108E+01    0.455E+00
DAV:  18    -0.517066088137E+03   -0.29580E-01   -0.37342E-01 15680   0.675E+00    0.766E+00
DAV:  19    -0.517083904015E+03   -0.17816E-01   -0.18266E-01 15728   0.409E+00    0.823E+00
DAV:  20    -0.517093905278E+03   -0.10001E-01   -0.12033E-01 15760   0.342E+00    0.621E+00
DAV:  21    -0.517101935595E+03   -0.80303E-02   -0.90075E-02 15760   0.265E+00    0.245E+00
DAV:  22    -0.517108766715E+03   -0.68311E-02   -0.70075E-02 15760   0.254E+00    0.539E-01
DAV:  23    -0.517114160707E+03   -0.53940E-02   -0.54539E-02 15760   0.203E+00    0.330E-01
DAV:  24    -0.517118441495E+03   -0.42808E-02   -0.43121E-02 15760   0.198E+00    0.161E-01
DAV:  25    -0.517121890685E+03   -0.34492E-02   -0.34679E-02 15744   0.156E+00    0.257E-01
DAV:  26    -0.517124606380E+03   -0.27157E-02   -0.27316E-02 15760   0.155E+00    0.213E-01
DAV:  27    -0.517126821525E+03   -0.22151E-02   -0.22211E-02 15760   0.121E+00    0.329E-01
DAV:  28    -0.517128608704E+03   -0.17872E-02   -0.17882E-02 15760   0.122E+00    0.236E-01
DAV:  29    -0.517130032088E+03   -0.14234E-02   -0.14304E-02 15760   0.935E-01    0.111E-01
DAV:  30    -0.517131173424E+03   -0.11413E-02   -0.11439E-02 15760   0.952E-01    0.628E-02
DAV:  31    -0.517132088885E+03   -0.91546E-03   -0.92050E-03 15760   0.738E-01    0.768E-02
DAV:  32    -0.517132825614E+03   -0.73673E-03   -0.74163E-03 15760   0.747E-01    0.129E-01
DAV:  33    -0.517133411104E+03   -0.58549E-03   -0.58948E-03 15760   0.596E-01    0.798E-02
DAV:  34    -0.517133885891E+03   -0.47479E-03   -0.47660E-03 15760   0.577E-01    0.878E-02
DAV:  35    -0.517134267592E+03   -0.38170E-03   -0.38054E-03 15760   0.475E-01    0.973E-02
DAV:  36    -0.517134574363E+03   -0.30677E-03   -0.30738E-03 15760   0.450E-01    0.789E-02
DAV:  37    -0.517134819582E+03   -0.24522E-03   -0.24601E-03 15760   0.383E-01    0.797E-02
DAV:  38    -0.517135016541E+03   -0.19696E-03   -0.19693E-03 15640   0.355E-01    0.813E-02
DAV:  39    -0.517135172419E+03   -0.15588E-03   -0.15691E-03 15576   0.304E-01    0.736E-02
DAV:  40    -0.517135295809E+03   -0.12339E-03   -0.12501E-03 15328   0.283E-01    0.708E-02
DAV:  41    -0.517135393282E+03   -0.97473E-04   -0.10015E-03 15192   0.240E-01    0.626E-02
DAV:  42    -0.517135471691E+03   -0.78409E-04   -0.80436E-04 14896   0.225E-01    0.609E-02
DAV:  43    -0.517135534968E+03   -0.63278E-04   -0.64664E-04 14504   0.192E-01    0.601E-02
DAV:  44    -0.517135587103E+03   -0.52134E-04   -0.51924E-04 14112   0.179E-01    0.655E-02
DAV:  45    -0.517135627293E+03   -0.40190E-04   -0.40987E-04 13280   0.150E-01    0.662E-02
DAV:  46    -0.517135659439E+03   -0.32146E-04   -0.32528E-04 12696   0.141E-01    0.674E-02
DAV:  47    -0.517135684626E+03   -0.25186E-04   -0.25545E-04 11528   0.112E-01    0.690E-02
DAV:  48    -0.517135704281E+03   -0.19655E-04   -0.20124E-04 10936   0.107E-01    0.698E-02
DAV:  49    -0.517135719247E+03   -0.14966E-04   -0.15370E-04  9704   0.849E-02    0.695E-02
DAV:  50    -0.517135730979E+03   -0.11732E-04   -0.12018E-04  9120   0.787E-02    0.703E-02
DAV:  51    -0.517135739755E+03   -0.87761E-05   -0.92983E-05  8568   0.640E-02
   1 F= -.51713574E+03 E0= -.51713574E+03  d E =-.283871E-40  mag=    -0.0000
```

This is critic2's table, with the atoms in order of atomic number. Volumes are in bohr³, each of 0.14818 Å³. The last column has the valence electrons in each basin, and the columns cp, ncp and mult, which label the sites, aren't used. Nor are Pop and Lap, the sums of the whole density and its Laplacian, which the cusps spoil.

```
* Integrated atomic properties
# Integrable properties 1 to 4
# Id   cp   ncp   Name  Z   mult     Volume            Pop             Lap          electrons
  1    1    1      O    8   --   8.31038235E+01  9.36270722E+00  1.25841343E-01  7.34154720E+00
  2    2    1      O    8   --   8.31038365E+01  9.36270827E+00  1.25841666E-01  7.34154976E+00
  3    3    1      O    8   --   8.31039374E+01  9.36270838E+00  1.25837739E-01  7.34155194E+00
  4    4    1      O    8   --   8.31039087E+01  9.36270851E+00  1.25839191E-01  7.34154867E+00
  5    5    2      O    8   --   8.23468272E+01  9.35563021E+00 -1.24019626E-01  7.35372871E+00
  6    6    2      O    8   --   8.23468411E+01  9.35563177E+00 -1.24019637E-01  7.35372813E+00
  7    7    2      O    8   --   8.23468353E+01  9.35563022E+00 -1.24020858E-01  7.35372746E+00
  8    8    2      O    8   --   8.23468160E+01  9.35563080E+00 -1.24020027E-01  7.35372610E+00
  9    9    3      O    8   --   9.62700312E+01  9.41449165E+00  3.36697779E-04  7.34945741E+00
  10   10   3      O    8   --   9.62700957E+01  9.41449338E+00  3.31749332E-04  7.34946015E+00
  11   11   3      O    8   --   9.62701045E+01  9.41449283E+00  3.16590309E-04  7.34945985E+00
  12   12   3      O    8   --   9.62700218E+01  9.41449361E+00  3.30591980E-04  7.34945678E+00
  13   13   4      O    8   --   8.23436448E+01  9.33913674E+00 -1.55102479E-01  7.35087386E+00
  14   14   4      O    8   --   8.23436451E+01  9.33913542E+00 -1.55099961E-01  7.35087317E+00
  15   15   4      O    8   --   8.23434862E+01  9.33913750E+00 -1.55108065E-01  7.35086910E+00
  16   16   4      O    8   --   8.23435270E+01  9.33913596E+00 -1.55107982E-01  7.35087266E+00
  17   17   5      O    8   --   8.61340987E+01  9.34563804E+00 -3.03448339E-03  7.35831011E+00
  18   18   5      O    8   --   8.61341362E+01  9.34563876E+00 -3.03445997E-03  7.35830924E+00
  19   19   5      O    8   --   8.61341015E+01  9.34563725E+00 -3.03208288E-03  7.35831040E+00
  20   20   5      O    8   --   8.61340670E+01  9.34563801E+00 -3.03241534E-03  7.35831103E+00
  21   21   6      Mn   25  --   6.70649618E+01  2.28451941E+01 -1.55749209E-01  1.34634267E+01
  22   22   6      Mn   25  --   6.70647389E+01  2.28451932E+01 -1.55752521E-01  1.34634261E+01
  23   23   6      Mn   25  --   6.70647885E+01  2.28451904E+01 -1.55752637E-01  1.34634265E+01
  24   24   6      Mn   25  --   6.70650193E+01  2.28451909E+01 -1.55750047E-01  1.34634277E+01
  25   25   7      Sb   51  --   6.09638716E+01  4.91404627E+01  2.66998561E-01  1.19931059E+01
  26   26   7      Sb   51  --   6.09639065E+01  4.91404642E+01  2.67000576E-01  1.19931069E+01
  27   27   7      Sb   51  --   6.09639328E+01  4.91404717E+01  2.66998820E-01  1.19931069E+01
  28   28   7      Sb   51  --   6.09638743E+01  4.91404684E+01  2.66996109E-01  1.19931080E+01
  29   29   8      Gd   64  --   9.65612033E+01  5.88924079E+01  4.47357759E-02  1.57895519E+01
  30   30   8      Gd   64  --   9.65614188E+01  5.88924073E+01  4.47387882E-02  1.57895473E+01
  31   31   8      Gd   64  --   9.65615445E+01  5.88924066E+01  4.47438047E-02  1.57895465E+01
  32   32   8      Gd   64  --   9.65613775E+01  5.88924073E+01  4.47484874E-02  1.57895486E+01
------------------------------------------------------------------------------------------------
  Sum                            2.61915442E+03  7.10782689E+02 -1.83945248E-10  3.12000001E+02
```

critic2 took 3.7 s, reading the grids included, with 16 threads (AMD EPYC).

The basins hold 312.000 of the cell's 312 valence electrons, and fill 388.12 of its 388.12 Å³. An atom's charge is the valence count that the calculation gives it, less the electrons N in its basin. Its radius is that of a sphere of the basin's volume.

The moments are sums of VASP's spin density in soft-edged spheres round the atoms, as large as can be without overlapping (radii Mn 0.94 Å, Gd 1.04 Å). They miss the spin between the spheres, so they can lie below VASP's projected moments.

| Site | Atoms | Fractional position | Valence | N | Charge (e) | Volume (Å³) | Radius (Å) | Moment in a sphere (μB) |
| --- | --- | --- | --- | --- | --- | --- | --- | --- |
| Gd | 4 | 0.792 0.769 0.814 | 18 | 15.790 | +2.210 | 14.31 | 1.51 | -6.91, +6.91, +6.91, -6.91 |
| Mn | 4 | 0.747 0.918 0.134 | 15 | 13.463 | +1.537 | 9.94 | 1.33 | +4.15, -4.15, -4.15, +4.15 |
| Sb | 4 | 0.247 0.069 0.001 | 15 | 11.993 | +3.007 | 9.03 | 1.29 | 0.00, 0.00, 0.00, 0.00 |
| O1 | 4 | 0.922 0.489 0.934 | 6 | 7.342 | -1.342 | 12.31 | 1.43 | -0.03, -0.03, +0.03, +0.03 |
| O2 | 4 | 0.426 0.320 0.999 | 6 | 7.354 | -1.354 | 12.20 | 1.43 | -0.02, -0.02, +0.02, +0.02 |
| O3 | 4 | 0.589 0.390 0.327 | 6 | 7.349 | -1.349 | 14.27 | 1.50 | -0.04, +0.04, +0.04, -0.04 |
| O4 | 4 | 0.615 0.987 0.678 | 6 | 7.351 | -1.351 | 12.20 | 1.43 | -0.03, -0.03, +0.03, +0.03 |
| O5 | 4 | 0.541 0.664 0.108 | 6 | 7.358 | -1.358 | 12.76 | 1.45 | +0.01, +0.01, -0.01, -0.01 |

For an error bar the charges were found again in r²SCAN+U with lighter settings: 500 eV, a 2×2×1 mesh, a grid of 80×100×144 points and no rVV10.

```
* Integrated atomic properties
# Integrable properties 1 to 4
# Id   cp   ncp   Name  Z   mult     Volume            Pop             Lap          electrons
  1    1    1      O    8   --   8.30492796E+01  9.33708211E+00  1.91396465E-01  7.34388930E+00
  2    2    1      O    8   --   8.30492796E+01  9.33708211E+00  1.91396465E-01  7.34388930E+00
  3    3    1      O    8   --   8.30492796E+01  9.33708211E+00  1.91396465E-01  7.34388930E+00
  4    4    1      O    8   --   8.30492796E+01  9.33708211E+00  1.91396465E-01  7.34388930E+00
  5    5    2      O    8   --   8.20800950E+01  9.46438802E+00 -4.10077209E-01  7.35165986E+00
  6    6    2      O    8   --   8.20800950E+01  9.46438802E+00 -4.10077209E-01  7.35165986E+00
  7    7    2      O    8   --   8.20800950E+01  9.46438802E+00 -4.10077209E-01  7.35165986E+00
  8    8    2      O    8   --   8.20800950E+01  9.46438802E+00 -4.10077209E-01  7.35165986E+00
  9    9    3      O    8   --   9.62270181E+01  9.53260024E+00 -2.42604334E-01  7.34990882E+00
  10   10   3      O    8   --   9.62270181E+01  9.53260024E+00 -2.42604334E-01  7.34990882E+00
  11   11   3      O    8   --   9.62270181E+01  9.53260024E+00 -2.42604334E-01  7.34990882E+00
  12   12   3      O    8   --   9.62270181E+01  9.53260024E+00 -2.42604334E-01  7.34990882E+00
  13   13   4      O    8   --   8.22683914E+01  9.31713805E+00 -2.95304320E-01  7.35207597E+00
  14   14   4      O    8   --   8.22683914E+01  9.31713805E+00 -2.95304320E-01  7.35207597E+00
  15   15   4      O    8   --   8.22683914E+01  9.31713805E+00 -2.95304320E-01  7.35207597E+00
  16   16   4      O    8   --   8.22683914E+01  9.31713805E+00 -2.95304320E-01  7.35207597E+00
  17   17   5      O    8   --   8.60763857E+01  9.30452612E+00  9.11589854E-03  7.36055430E+00
  18   18   5      O    8   --   8.60763857E+01  9.30452612E+00  9.11589853E-03  7.36055430E+00
  19   19   5      O    8   --   8.60763857E+01  9.30452612E+00  9.11589855E-03  7.36055430E+00
  20   20   5      O    8   --   8.60763857E+01  9.30452612E+00  9.11589852E-03  7.36055430E+00
  21   21   6      Mn   25  --   6.74209856E+01  2.30425653E+01  9.71508923E-02  1.34631094E+01
  22   22   6      Mn   25  --   6.74209856E+01  2.30425653E+01  9.71508923E-02  1.34631094E+01
  23   23   6      Mn   25  --   6.74209856E+01  2.30425653E+01  9.71508924E-02  1.34631094E+01
  24   24   6      Mn   25  --   6.74209856E+01  2.30425653E+01  9.71508924E-02  1.34631094E+01
  25   25   7      Sb   51  --   6.12626214E+01  4.92392739E+01  8.35237613E-01  1.19941775E+01
  26   26   7      Sb   51  --   6.12626214E+01  4.92392739E+01  8.35237613E-01  1.19941775E+01
  27   27   7      Sb   51  --   6.12626214E+01  4.92392739E+01  8.35237613E-01  1.19941775E+01
  28   28   7      Sb   51  --   6.12626214E+01  4.92392739E+01  8.35237613E-01  1.19941775E+01
  29   29   8      Gd   64  --   9.64038291E+01  6.17622110E+01 -1.84915006E-01  1.57846274E+01
  30   30   8      Gd   64  --   9.64038291E+01  6.17622110E+01 -1.84915006E-01  1.57846274E+01
  31   31   8      Gd   64  --   9.64038291E+01  6.17622110E+01 -1.84915006E-01  1.57846274E+01
  32   32   8      Gd   64  --   9.64038291E+01  6.17622110E+01 -1.84915006E-01  1.57846274E+01
------------------------------------------------------------------------------------------------
  Sum                            2.61915442E+03  7.23999139E+02 -7.63254460E-11  3.12000010E+02
```

critic2 took 2.3 s, reading the grids included, with 16 threads (AMD EPYC).

Then they were found with those settings in the hybrid HSE06, with no U.

```
       N       E                     dE             d eps       ncg     rms          rms(c)
DAV:   1    -0.383795587985E+03   -0.38380E+03   -0.61865E+00  4896   0.222E+01    0.733E+01
DAV:   2    -0.383957529202E+03   -0.16194E+00   -0.15223E+00  5272   0.121E+01    0.602E+01
DAV:   3    -0.383974398507E+03   -0.16869E-01   -0.28465E-01  4844   0.615E+00    0.458E+01
DAV:   4    -0.383987115364E+03   -0.12717E-01   -0.16391E-01  4860   0.316E+00    0.371E+01
DAV:   5    -0.383991819954E+03   -0.47046E-02   -0.57908E-02  4584   0.242E+00    0.280E+01
DAV:   6    -0.383993706199E+03   -0.18862E-02   -0.29216E-02  3696   0.158E+00    0.212E+01
DAV:   7    -0.383994601236E+03   -0.89504E-03   -0.18070E-02  3380   0.118E+00    0.160E+01
DAV:   8    -0.383994984459E+03   -0.38322E-03   -0.99470E-03  2088   0.916E-01    0.120E+01
DAV:   9    -0.383995332707E+03   -0.34825E-03   -0.75473E-03  1848   0.756E-01    0.902E+00
DAV:  10    -0.383995740479E+03   -0.40777E-03   -0.64388E-03  1824   0.710E-01    0.678E+00
DAV:  11    -0.383996157601E+03   -0.41712E-03   -0.55530E-03  1896   0.650E-01    0.516E+00
DAV:  12    -0.383996563565E+03   -0.40596E-03   -0.47358E-03  1824   0.643E-01    0.388E+00
DAV:  13    -0.383996923698E+03   -0.36013E-03   -0.39625E-03  1824   0.588E-01    0.293E+00
DAV:  14    -0.383997261841E+03   -0.33814E-03   -0.35287E-03  1824   0.600E-01    0.220E+00
DAV:  15    -0.383997548021E+03   -0.28618E-03   -0.29147E-03  1824   0.526E-01
   1 F= -.38399755E+03 E0= -.38399755E+03  d E =-.182322E-36  mag=    -0.0000
```

```
* Integrated atomic properties
# Integrable properties 1 to 4
# Id   cp   ncp   Name  Z   mult     Volume            Pop             Lap          electrons
  1    1    1      O    8   --   8.31261197E+01  9.34615433E+00  1.94152818E-01  7.35264407E+00
  2    2    1      O    8   --   8.31260415E+01  9.34615401E+00  1.94154532E-01  7.35264087E+00
  3    3    1      O    8   --   8.31260999E+01  9.34615704E+00  1.94177225E-01  7.35264196E+00
  4    4    1      O    8   --   8.31260635E+01  9.34615656E+00  1.94177487E-01  7.35264039E+00
  5    5    2      O    8   --   8.21748974E+01  9.47246755E+00 -4.47217385E-01  7.35959455E+00
  6    6    2      O    8   --   8.21747964E+01  9.47246681E+00 -4.47190226E-01  7.35959096E+00
  7    7    2      O    8   --   8.21749361E+01  9.47246648E+00 -4.47210104E-01  7.35959326E+00
  8    8    2      O    8   --   8.21748412E+01  9.47246658E+00 -4.47187713E-01  7.35959026E+00
  9    9    3      O    8   --   9.63431494E+01  9.54107149E+00 -2.51902747E-01  7.35828988E+00
  10   10   3      O    8   --   9.63432539E+01  9.54106656E+00 -2.51912422E-01  7.35829195E+00
  11   11   3      O    8   --   9.63431495E+01  9.54106545E+00 -2.51909776E-01  7.35828806E+00
  12   12   3      O    8   --   9.63431916E+01  9.54107302E+00 -2.51909525E-01  7.35829227E+00
  13   13   4      O    8   --   8.23487855E+01  9.32629779E+00 -3.29779632E-01  7.36092266E+00
  14   14   4      O    8   --   8.23488534E+01  9.32629838E+00 -3.29809016E-01  7.36092501E+00
  15   15   4      O    8   --   8.23487852E+01  9.32630442E+00 -3.29796740E-01  7.36092469E+00
  16   16   4      O    8   --   8.23488453E+01  9.32630510E+00 -3.29804757E-01  7.36092637E+00
  17   17   5      O    8   --   8.61289053E+01  9.31171854E+00  6.95443505E-03  7.36743432E+00
  18   18   5      O    8   --   8.61288345E+01  9.31171804E+00  6.95488455E-03  7.36743122E+00
  19   19   5      O    8   --   8.61288317E+01  9.31172479E+00  6.95994382E-03  7.36743550E+00
  20   20   5      O    8   --   8.61287844E+01  9.31172347E+00  6.96103661E-03  7.36743321E+00
  21   21   6      Mn   25  --   6.75316229E+01  2.30416059E+01  9.86329332E-02  1.34620694E+01
  22   22   6      Mn   25  --   6.75316570E+01  2.30416100E+01  9.86335835E-02  1.34620707E+01
  23   23   6      Mn   25  --   6.75316583E+01  2.30416098E+01  9.86317996E-02  1.34620706E+01
  24   24   6      Mn   25  --   6.75316174E+01  2.30416089E+01  9.86298531E-02  1.34620697E+01
  25   25   7      Sb   51  --   6.10031129E+01  4.92255403E+01  8.91028600E-01  1.19804499E+01
  26   26   7      Sb   51  --   6.10032561E+01  4.92255160E+01  8.91016031E-01  1.19804602E+01
  27   27   7      Sb   51  --   6.10027340E+01  4.92254652E+01  8.91084429E-01  1.19804420E+01
  28   28   7      Sb   51  --   6.10032867E+01  4.92255576E+01  8.91004236E-01  1.19804571E+01
  29   29   8      Gd   64  --   9.61320045E+01  6.17350827E+01 -1.61877641E-01  1.57585997E+01
  30   30   8      Gd   64  --   9.61321599E+01  6.17351612E+01 -1.61882198E-01  1.57585947E+01
  31   31   8      Gd   64  --   9.61321901E+01  6.17351551E+01 -1.61884117E-01  1.57585951E+01
  32   32   8      Gd   64  --   9.61319582E+01  6.17351057E+01 -1.61879830E-01  1.57585996E+01
------------------------------------------------------------------------------------------------
  Sum                            2.61915442E+03  7.23999875E+02 -1.09144527E-10  3.12000010E+02
```

The error bar is the root of the sum of the squares of the two changes in each element's mean. It covers the settings and the choice between these two functionals, and not the choice of how to divide space.

| Element | First run (e) | Lighter settings (e) | HSE06 (e) | ± |
| --- | --- | --- | --- | --- |
| Gd | +2.210 | +2.215 | +2.241 | 0.026 |
| Mn | +1.537 | +1.537 | +1.538 | 0.001 |
| Sb | +3.007 | +3.006 | +3.020 | 0.014 |
| O | -1.351 | -1.352 | -1.360 | 0.008 |

Hirshfeld's rule divides space otherwise. It shares the density at each point among the atoms in proportion to their free, neutral densities, and usually gives smaller charges. Here it was applied to the smooth valence density of the first run.

```
* Integrated atomic properties
# Integrable properties 1 to 4
# Id   cp   ncp   Name  Z   mult     Volume            Pop             Lap          electrons
  1    1    1      O    8   --   5.09087772E+01  8.35966829E+00 -2.69140784E+00  6.33548940E+00
  2    2    1      O    8   --   5.09087772E+01  8.35966837E+00 -2.69140821E+00  6.33549081E+00
  3    3    1      O    8   --   5.09087772E+01  8.35966696E+00 -2.69140839E+00  6.33549155E+00
  4    4    1      O    8   --   5.09087772E+01  8.35966794E+00 -2.69140766E+00  6.33548938E+00
  5    5    2      O    8   --   4.88729135E+01  8.27741972E+00 -2.86777870E+00  6.27031953E+00
  6    6    2      O    8   --   4.88729135E+01  8.27742108E+00 -2.86778121E+00  6.27031866E+00
  7    7    2      O    8   --   4.88729135E+01  8.27742010E+00 -2.86778065E+00  6.27031889E+00
  8    8    2      O    8   --   4.88729135E+01  8.27742065E+00 -2.86777966E+00  6.27031814E+00
  9    9    3      O    8   --   5.42189342E+01  8.38458711E+00 -2.70161827E+00  6.31705486E+00
  10   10   3      O    8   --   5.42189342E+01  8.38458906E+00 -2.70161971E+00  6.31705671E+00
  11   11   3      O    8   --   5.42189342E+01  8.38458829E+00 -2.70161797E+00  6.31705699E+00
  12   12   3      O    8   --   5.42189342E+01  8.38458933E+00 -2.70161825E+00  6.31705456E+00
  13   13   4      O    8   --   4.98409647E+01  8.32073865E+00 -2.69487460E+00  6.33044899E+00
  14   14   4      O    8   --   4.98409647E+01  8.32073747E+00 -2.69487295E+00  6.33044847E+00
  15   15   4      O    8   --   4.98409647E+01  8.32074198E+00 -2.69487482E+00  6.33044664E+00
  16   16   4      O    8   --   4.98409647E+01  8.32073918E+00 -2.69487424E+00  6.33044903E+00
  17   17   5      O    8   --   5.06854172E+01  8.29442245E+00 -2.72420443E+00  6.30594061E+00
  18   18   5      O    8   --   5.06854172E+01  8.29442218E+00 -2.72420613E+00  6.30593957E+00
  19   19   5      O    8   --   5.06854172E+01  8.29442071E+00 -2.72420359E+00  6.30594140E+00
  20   20   5      O    8   --   5.06854172E+01  8.29442230E+00 -2.72420394E+00  6.30594163E+00
  21   21   6      Mn   25  --   1.14103644E+02  2.40526722E+01  3.09059507E+00  1.46591687E+01
  22   22   6      Mn   25  --   1.14103644E+02  2.40526752E+01  3.09059770E+00  1.46591715E+01
  23   23   6      Mn   25  --   1.14103644E+02  2.40526715E+01  3.09059495E+00  1.46591710E+01
  24   24   6      Mn   25  --   1.14103644E+02  2.40526678E+01  3.09059424E+00  1.46591685E+01
  25   25   7      Sb   51  --   1.23023746E+02  5.14110588E+01  5.31679529E+00  1.42959147E+01
  26   26   7      Sb   51  --   1.23023746E+02  5.14110587E+01  5.31679559E+00  1.42959141E+01
  27   27   7      Sb   51  --   1.23023746E+02  5.14110647E+01  5.31679355E+00  1.42959134E+01
  28   28   7      Sb   51  --   1.23023746E+02  5.14110645E+01  5.31679622E+00  1.42959159E+01
  29   29   8      Gd   64  --   1.63134209E+02  6.05951050E+01  5.27250574E+00  1.74856672E+01
  30   30   8      Gd   64  --   1.63134209E+02  6.05951010E+01  5.27249491E+00  1.74856603E+01
  31   31   8      Gd   64  --   1.63134209E+02  6.05950971E+01  5.27248580E+00  1.74856577E+01
  32   32   8      Gd   64  --   1.63134209E+02  6.05951008E+01  5.27249216E+00  1.74856618E+01
------------------------------------------------------------------------------------------------
  Sum                            2.61915442E+03  7.10782689E+02  1.08810738E-11  3.12000001E+02
```

critic2 took 11.6 s, reading the grids included, with 16 threads (AMD EPYC).

| Element | Valence | Mean N | Hirshfeld charge (e) | Bader charge (e) |
| --- | --- | --- | --- | --- |
| Gd | 18 | 17.486 | +0.514 | +2.210 |
| Mn | 15 | 14.659 | +0.341 | +1.537 |
| Sb | 15 | 14.296 | +0.704 | +3.007 |
| O | 6 | 6.312 | -0.312 | -1.351 |

The nominal charges are oxidation states that were assumed with the composition, and not calculated, so they need not be this structure's. Against them the mean Bader charges are Gd +2.21 for +3 (74%), Mn +1.54 for +2 (77%), Sb +3.01 for +5 (60%) and O -1.35 for -2 (68%).

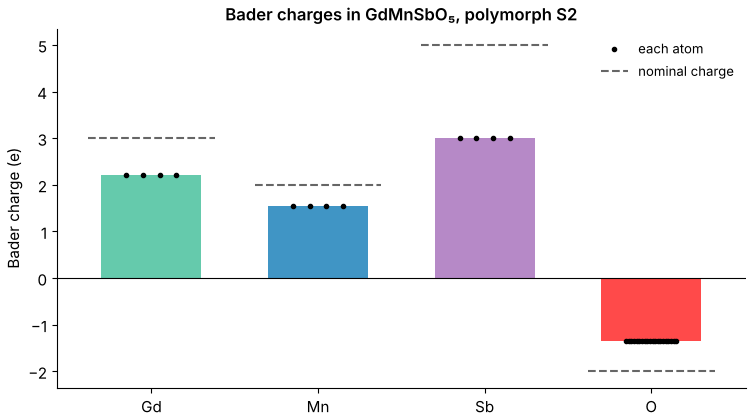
The Bader charge of each atom (dots) and each element's mean (bars), with the assumed nominal charges (dashed).

Neighbours are pairs with no third atom in the sphere that they span, and within 1.2 times either atom's nearest distance, with each distance scaled by the two covalent radii. A contact with under a fifth of the density of the densest one between the same elements is left out, as is one whose line dips twice. Along each pair's straight line the density of all electrons was interpolated, and its least value found. That lies close to the bond critical point of an unbent bond. It is low where closed shells touch, and higher where electrons are shared. Its place divides the distance into two radii.

| Pair | Distance (Å) | In the cell | Least density (e/Å³) | First radius (Å) | Second radius (Å) |
| --- | --- | --- | --- | --- | --- |
| Sb–O1 | 1.960 | 4 | 0.890 | 1.00 | 0.96 |
| Sb–O3 | 1.974 | 4 | 0.867 | 1.01 | 0.97 |
| Sb–O4 | 1.980 | 4 | 0.859 | 1.01 | 0.97 |
| Sb–O5 | 1.991 | 4 | 0.837 | 1.02 | 0.98 |
| Sb–O2 | 2.022 | 4 | 0.766 | 1.03 | 0.99 |
| Sb–O2 | 2.051 | 4 | 0.711 | 1.05 | 1.00 |
| Mn–O4 | 2.077 | 4 | 0.489 | 1.02 | 1.06 |
| Mn–O5 | 2.121 | 4 | 0.443 | 1.04 | 1.08 |
| Mn–O3 | 2.148 | 4 | 0.404 | 1.05 | 1.10 |
| Mn–O5 | 2.156 | 4 | 0.396 | 1.06 | 1.10 |
| Mn–O1 | 2.286 | 4 | 0.308 | 1.12 | 1.17 |
| Mn–O2 | 2.318 | 4 | 0.279 | 1.14 | 1.18 |
| Gd–O4 | 2.298 | 4 | 0.459 | 1.22 | 1.08 |
| Gd–O1 | 2.305 | 4 | 0.432 | 1.22 | 1.08 |
| Gd–O3 | 2.320 | 4 | 0.428 | 1.23 | 1.09 |
| Gd–O2 | 2.422 | 4 | 0.336 | 1.28 | 1.14 |
| Gd–O1 | 2.464 | 4 | 0.316 | 1.31 | 1.16 |
| Gd–O5 | 2.509 | 4 | 0.284 | 1.30 | 1.20 |
| Gd–O4 | 2.515 | 4 | 0.270 | 1.33 | 1.18 |

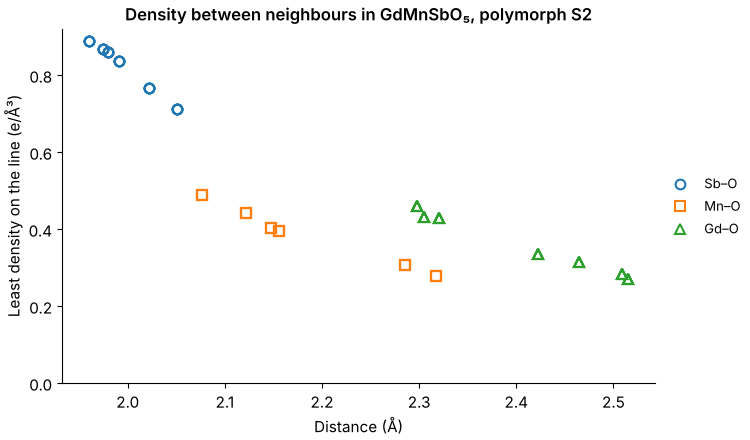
The least electron density on the straight line between each pair of neighbours, against their distance.

This is the density in e/Å³ along the densest contact of each pair of elements, against the share of the way from the first atom to the second.

| Share | Sb–O, 1.96 Å | Mn–O, 2.08 Å | Gd–O, 2.30 Å |
| --- | --- | --- | --- |
| 0.15 | 37.9 | 21.1 | 51.5 |
| 0.20 | 24.9 | 13.1 | 14.9 |
| 0.25 | 13.6 | 6.68 | 6.21 |
| 0.30 | 6.39 | 3.17 | 3.42 |
| 0.35 | 3 | 1.53 | 1.95 |
| 0.40 | 1.58 | 0.819 | 1.11 |
| 0.45 | 1.04 | 0.544 | 0.67 |
| 0.50 | 0.894 | 0.49 | 0.486 |
| 0.55 | 0.943 | 0.573 | 0.469 |
| 0.60 | 1.16 | 0.787 | 0.588 |
| 0.65 | 1.56 | 1.18 | 0.866 |
| 0.70 | 2.19 | 1.83 | 1.39 |
| 0.75 | 3.15 | 2.88 | 2.29 |
| 0.80 | 4.49 | 4.43 | 3.76 |
| 0.85 | 6.17 | 6.45 | 5.84 |

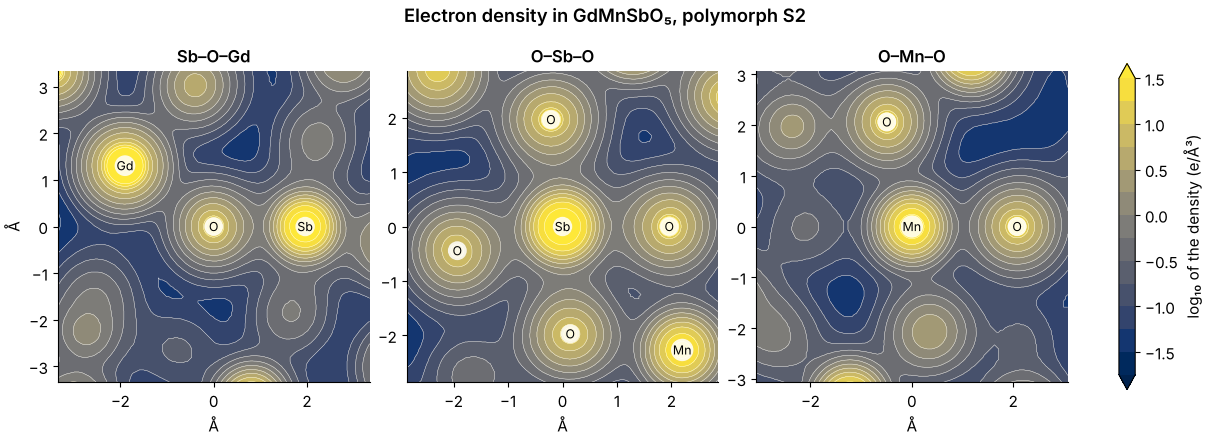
The density of all electrons in planes through Sb–O–Gd, O–Sb–O and O–Mn–O, with contours a quarter of a decade apart. Atoms within 0.35 Å of a plane are labelled.

The electron localisation function, ELF, is near 1 where electrons pair, 0.5 in a uniform gas, and near 0 between closed shells. It was found from the smooth valence orbitals, as the mean of the two spins', on a grid of 32×48×64 points, so it is only qualitative near a nucleus, and means nothing inside the cores. These are its values along the same lines.

| Share | Sb–O | Mn–O | Gd–O |
| --- | --- | --- | --- |
| 0.25 | 0.05 | 0.70 | 0.81 |
| 0.30 | 0.12 | 0.58 | 0.80 |
| 0.35 | 0.21 | 0.37 | 0.74 |
| 0.40 | 0.28 | 0.17 | 0.56 |
| 0.45 | 0.33 | 0.11 | 0.30 |
| 0.50 | 0.39 | 0.19 | 0.15 |
| 0.55 | 0.52 | 0.41 | 0.20 |
| 0.60 | 0.67 | 0.64 | 0.44 |
| 0.65 | 0.77 | 0.80 | 0.72 |
| 0.70 | 0.80 | 0.86 | 0.84 |
| 0.75 | 0.77 | 0.85 | 0.86 |

| Pair | Mean ELF where the density is least |
| --- | --- |
| Sb–O | 0.39 |
| Mn–O | 0.15 |
| Gd–O | 0.13 |

Its maxima above 0.6 that lie over 0.45 Å from every nucleus mark bonding pairs, lone pairs, or the closed outer shell of an anion or a cation. One this close to a heavy atom can lie inside its core. In a void with almost no density the function is unreliable. Those over 0.5 Å beyond the nearest atom's covalent radius aren't listed. This is the highest beside each site.

| Nearest site | ELF | Fractional position | Distance (Å) | Next nearest | Its distance (Å) |
| --- | --- | --- | --- | --- | --- |
| O2 | 0.87 | 0.000 0.188 0.453 | 0.61 | Gd | 1.82 |
| O1 | 0.87 | 0.938 0.417 0.906 | 0.60 | Gd | 1.87 |
| O5 | 0.87 | 0.094 0.771 0.578 | 0.63 | Mn | 1.69 |
| O4 | 0.86 | 0.125 0.583 0.203 | 0.58 | Gd | 1.78 |
| O3 | 0.86 | 0.469 0.688 0.828 | 0.64 | Gd | 1.81 |
| Gd | 0.83 | 0.781 0.250 0.766 | 0.64 | O3 | 2.01 |
| Mn | 0.72 | 0.781 0.438 0.094 | 0.46 | O1 | 1.83 |

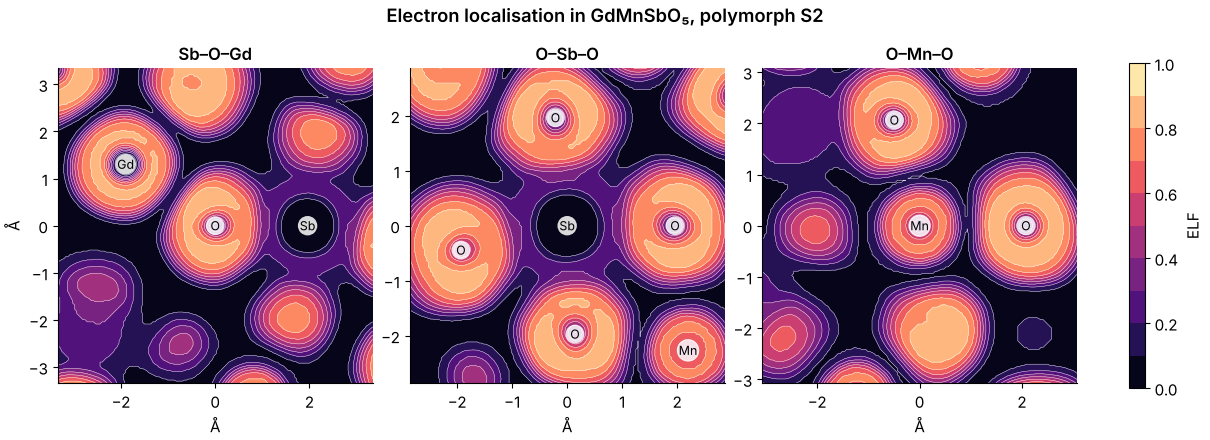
The electron localisation function of the valence electrons in planes through Sb–O–Gd, O–Sb–O and O–Mn–O. Atoms within 0.35 Å of a plane are labelled, and values inside their cores mean nothing. Any specks or ragged edges where the density is low are numerical noise.

VASP averages an electron's electrostatic energy in the smooth density over a small sphere round each nucleus. Between atoms of one element, a lower energy tends to bind the core electrons more tightly. It isn't a core level, which also feels exchange and correlation, and the true shape of the atom's own shells inside its sphere. So calculated core levels can split by more or less. These are VASP's values in eV, with the atoms in order of atomic number.

```
 average (electrostatic) potential at core
       1-117.0103       2-117.0103       3-117.0102       4-117.0103       5-118.1136
       6-118.1136       7-118.1136       8-118.1136       9-117.3558      10-117.3558
      11-117.3558      12-117.3558      13-117.0711      14-117.0710      15-117.0711
      16-117.0710      17-117.1671      18-117.1670      19-117.1670      20-117.1671
      21 -91.0413      22 -91.0414      23 -91.0413      24 -91.0413      25 -86.5937
      26 -86.5938      27 -86.5939      28 -86.5939      29 -83.9701      30 -83.9698
      31 -83.9696      32 -83.9698
```

| Site | Energy at the core (eV) | Below the element's mean (eV) | Madelung potential of the Bader charges (V) | Of the nominal charges (V) |
| --- | --- | --- | --- | --- |
| Gd | -83.970 | 0.00 | -21.82 | -30.61 |
| Mn | -91.041 | 0.00 | -18.62 | -25.70 |
| Sb | -86.594 | 0.00 | -31.93 | -50.79 |
| O1 | -117.010 | -0.33 | +15.30 | +23.04 |
| O2 | -118.114 | +0.77 | +17.14 | +26.73 |
| O3 | -117.356 | +0.01 | +15.40 | +22.99 |
| O4 | -117.071 | -0.27 | +15.68 | +23.20 |
| O5 | -117.167 | -0.18 | +15.55 | +22.95 |

The Madelung potentials are Ewald sums over point charges at the other nuclei. A higher one binds electrons more tightly, but it leaves out the atom's own charge and the shapes of its neighbours, so it need not follow small shifts. Their energy, E = ½ Σ qV, is -17.48 eV per atom with the Bader charges and -39.69 with the nominal ones.
